# Work function: KAsPo3, polymorph S37

The slabs' levels are VASP's, in r²SCAN+rVV10.

The nominal charges in KAsPo3 are K +1, As +5 and Po -2.

## Set-up

The slabs are cut from polymorph S37, as DFT relaxed it. The slabs are those of the surface energies, with the same indices.

As it is calculated here, without spin or U, the crystal is a metal, so it has a work function and no band edges. That is the energy from the Fermi level to the vacuum just outside a face.

## The (1 0 −2) face

The slab has 60 atoms in 3 repeats of the crystal, and as cut is 15.9 Å thick. No thicker one was run in DFT.

This is VASP's electrostatic energy of an electron, averaged over planes, on the slab's own zero. Each pair is a height above the slab's middle in Å and the energy in eV.

```
−15.25 2.750; −14.75 2.750; −14.25 2.750; −13.75 2.750; −13.25 2.750; −12.75 2.750; −12.25 2.750; −11.75 2.750; −11.25 2.749; −10.75 2.747; −10.25 2.740; −9.75 2.716; −9.25 2.633; −8.75 2.336; −8.25 1.192; −7.75 −1.546; −7.25 −3.225; −6.75 −3.703; −6.25 −3.504; −5.75 −2.826; −5.25 −2.244; −4.75 −3.378; −4.25 −2.260; −3.75 −2.329; −3.25 −2.820; −2.75 −3.619; −2.25 −3.233; −1.75 −1.940; −1.25 −2.527; −0.75 −3.340; −0.25 −3.096; 0.25 −3.730; 0.75 −3.797; 1.25 −1.999; 1.75 −2.009; 2.25 −2.123; 2.75 −2.838; 3.25 −3.094; 3.75 −2.176; 4.25 −2.425; 4.75 −3.196; 5.25 −2.845; 5.75 −3.663; 6.25 −3.974; 6.75 −2.426; 7.25 −2.083; 7.75 −1.535; 8.25 −0.532; 8.75 1.537; 9.25 3.029; 9.75 3.449; 10.25 3.560; 10.75 3.589; 11.25 3.596; 11.75 3.598; 12.25 3.599; 12.75 3.599; 13.25 3.600; 13.75 3.600; 14.25 3.600; 14.75 3.600; 15.25 3.600
```

The vacuum level, read 1.5 Å from the cell's edge, is 2.750 eV below the slab and 3.600 above it. It changes by 0.000 eV over the next 0.7 Å inward.

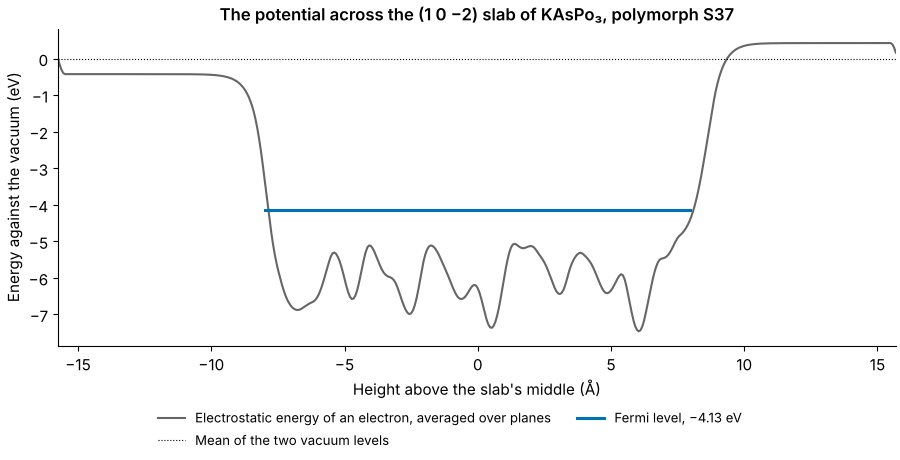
The potential across the (1 0 −2) slab in r²SCAN+rVV10, with its Fermi level. The step at the cell's edge is the dipole correction.

At each point of the relaxation the driver returned the mean vacuum level and the Fermi level, in eV.

| Point | Vacuum | Fermi level | Difference |
| --- | --- | --- | --- |
| 1 | 3.175 | −0.922 | 4.097 |
| 2 | 3.175 | −0.960 | 4.135 |

```
 E-fermi :  -0.9598     XC(G=0):  -5.2077     alpha+bet : -4.9385
```

The slab's Fermi level is −0.960 eV, so its work function is 3.71 and 4.56 eV below and above.

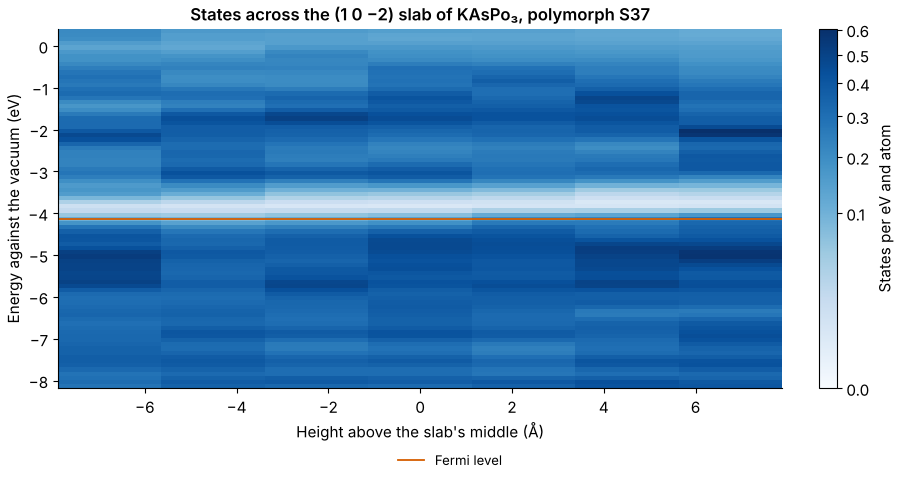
The density of states in slices across the (1 0 −2) slab in r²SCAN+rVV10, counting only what lies within the atoms' spheres, with each atom shared between its two nearest slices. It comes from a 4×2×1 mesh with each level broadened by a Gaussian of 0.1 eV, so edges are blurred and a wide band can show false dips. The colour scale is stretched at its low end, so that faint states show.

## The (010) face

The slab has 40 atoms in 2 repeats of the crystal, and as cut is 14.7 Å thick. No thicker one was run in DFT.

This is VASP's electrostatic energy of an electron, averaged over planes, on the slab's own zero. Each pair is a height above the slab's middle in Å and the energy in eV.

```
−14.61 3.109; −14.11 3.109; −13.61 3.109; −13.11 3.109; −12.61 3.109; −12.11 3.109; −11.61 3.109; −11.11 3.108; −10.61 3.107; −10.11 3.103; −9.61 3.088; −9.11 3.029; −8.61 2.801; −8.11 1.942; −7.61 0.254; −7.11 −1.234; −6.61 −3.273; −6.11 −4.870; −5.61 −3.139; −5.11 −1.655; −4.61 −1.288; −4.11 −1.553; −3.61 −4.129; −3.11 −5.305; −2.61 −4.530; −2.11 −2.554; −1.61 −2.444; −1.11 −3.785; −0.61 −4.091; −0.11 −3.815; 0.39 −2.324; 0.89 −1.812; 1.39 −3.500; 1.89 −3.602; 2.39 −2.304; 2.89 −1.947; 3.39 −1.272; 3.89 −1.745; 4.39 −4.026; 4.89 −5.078; 5.39 −3.942; 5.89 −1.834; 6.39 −2.744; 6.89 −3.704; 7.39 −2.923; 7.89 −0.576; 8.39 2.180; 8.89 3.180; 9.39 3.434; 9.89 3.496; 10.39 3.512; 10.89 3.515; 11.39 3.516; 11.89 3.516; 12.39 3.516; 12.89 3.516; 13.39 3.516; 13.89 3.516; 14.39 3.516
```

The vacuum level, read 1.5 Å from the cell's edge, is 3.109 eV below the slab and 3.516 above it. It changes by 0.000 eV over the next 0.7 Å inward.

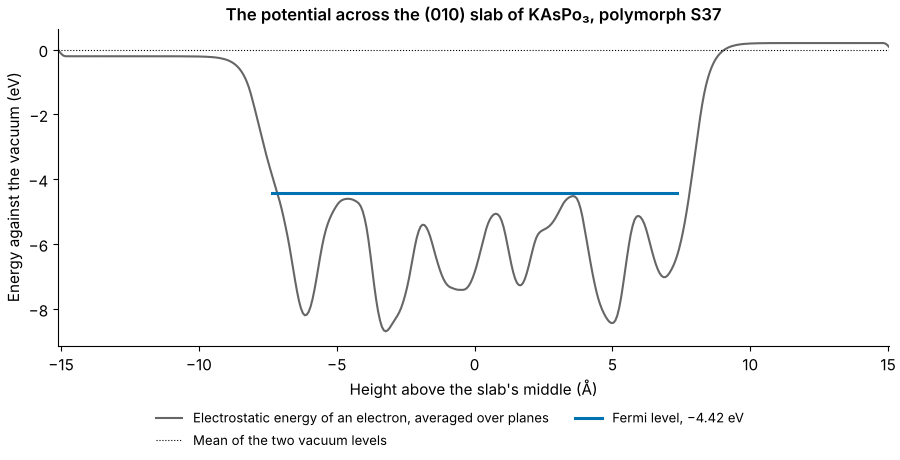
The potential across the (010) slab in r²SCAN+rVV10, with its Fermi level. The step at the cell's edge is the dipole correction.

At each point of the relaxation the driver returned the mean vacuum level and the Fermi level, in eV.

| Point | Vacuum | Fermi level | Difference |
| --- | --- | --- | --- |
| 1 | 3.318 | −1.145 | 4.463 |
| 2 | 3.312 | −1.104 | 4.416 |

```
 E-fermi :  -1.1042     XC(G=0):  -5.1732     alpha+bet : -4.8865
```

The slab's Fermi level is −1.104 eV, so its work function is 4.21 and 4.62 eV below and above.

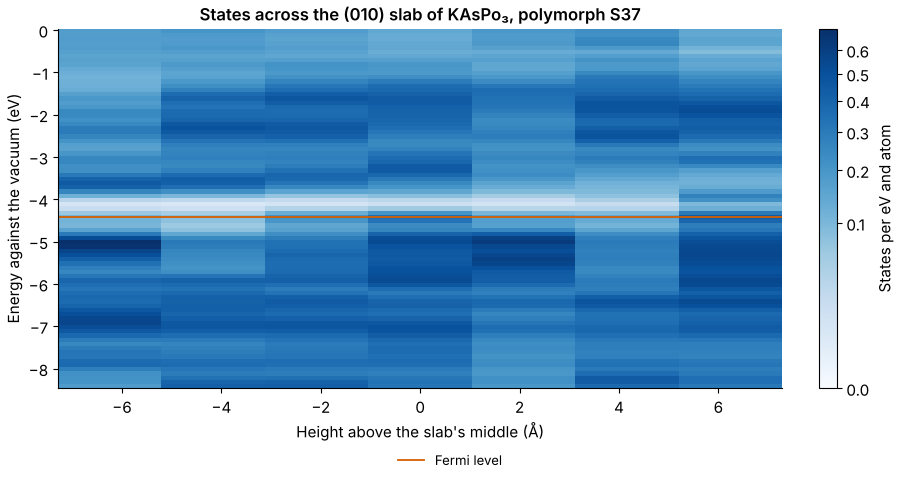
The density of states in slices across the (010) slab in r²SCAN+rVV10, counting only what lies within the atoms' spheres, with each atom shared between its two nearest slices. It comes from a 7×4×1 mesh with each level broadened by a Gaussian of 0.1 eV, so edges are blurred and a wide band can show false dips. The colour scale is stretched at its low end, so that faint states show.

## The (001) face

The slab has 40 atoms in 2 repeats of the crystal, and as cut is 24.1 Å thick. No thicker one was run in DFT.

This is VASP's electrostatic energy of an electron, averaged over planes, on the slab's own zero. Each pair is a height above the slab's middle in Å and the energy in eV.

```
−19.32 2.641; −18.82 2.641; −18.32 2.641; −17.82 2.641; −17.32 2.642; −16.82 2.642; −16.32 2.642; −15.82 2.643; −15.32 2.643; −14.82 2.643; −14.32 2.643; −13.82 2.640; −13.32 2.628; −12.82 2.566; −12.32 2.133; −11.82 0.761; −11.32 1.209; −10.82 1.217; −10.32 −2.723; −9.82 −6.247; −9.32 −6.770; −8.82 −3.714; −8.32 −0.439; −7.82 0.152; −7.32 0.077; −6.82 −2.685; −6.32 −3.151; −5.82 −1.662; −5.32 1.395; −4.82 1.758; −4.32 −1.710; −3.82 −5.645; −3.32 −7.054; −2.82 −4.620; −2.32 −1.013; −1.82 0.198; −1.32 0.558; −0.82 −2.051; −0.32 −2.890; 0.18 −2.033; 0.68 0.840; 1.18 2.046; 1.68 −0.700; 2.18 −5.067; 2.68 −6.967; 3.18 −5.454; 3.68 −1.579; 4.18 0.005; 4.68 0.749; 5.18 −1.425; 5.68 −2.839; 6.18 −2.360; 6.68 0.196; 7.18 2.034; 7.68 −0.108; 8.18 −4.163; 8.68 −6.572; 9.18 −5.916; 9.68 −2.531; 10.18 −0.594; 10.68 0.633; 11.18 −1.053; 11.68 −1.565; 12.18 0.292; 12.68 1.845; 13.18 2.966; 13.68 3.330; 14.18 3.430; 14.68 3.457; 15.18 3.464; 15.68 3.465; 16.18 3.466; 16.68 3.466; 17.18 3.465; 17.68 3.465; 18.18 3.465; 18.68 3.465; 19.18 3.465
```

The vacuum level, read 1.5 Å from the cell's edge, is 2.641 eV below the slab and 3.465 above it. It changes by 0.000 eV over the next 0.7 Å inward.

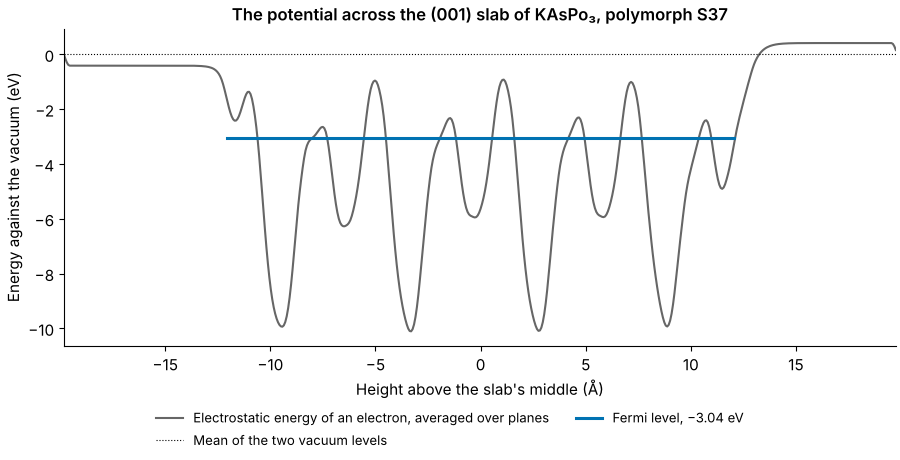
The potential across the (001) slab in r²SCAN+rVV10, with its Fermi level. The step at the cell's edge is the dipole correction.

At each point of the relaxation the driver returned the mean vacuum level and the Fermi level, in eV.

| Point | Vacuum | Fermi level | Difference |
| --- | --- | --- | --- |
| 1 | 3.068 | −0.020 | 3.088 |
| 2 | 3.053 | 0.010 | 3.043 |
| 3 | 3.085 | −0.026 | 3.111 |
| 4 | 3.055 | 0.014 | 3.041 |

```
 E-fermi :   0.0102     XC(G=0):  -5.9153     alpha+bet : -5.7582
```

The slab's Fermi level is 0.010 eV, so its work function is 2.63 and 3.46 eV below and above.

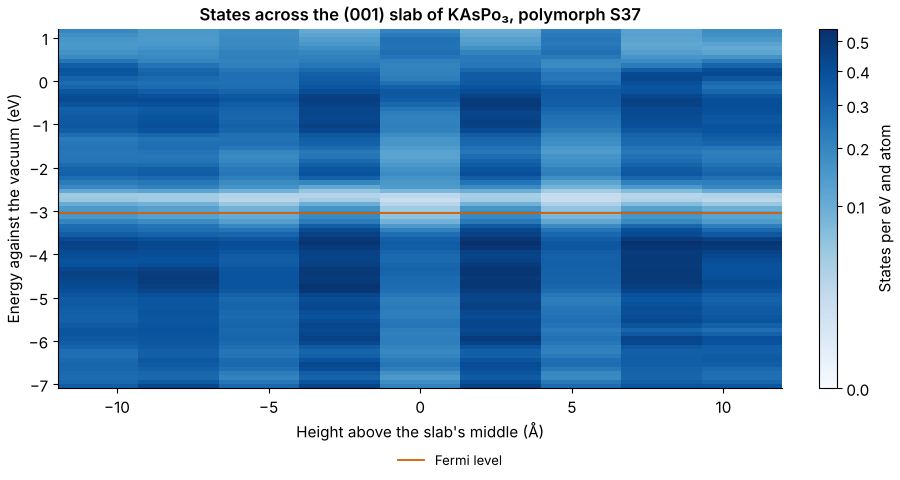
The density of states in slices across the (001) slab in r²SCAN+rVV10, counting only what lies within the atoms' spheres, with each atom shared between its two nearest slices. It comes from a 7×6×1 mesh with each level broadened by a Gaussian of 0.1 eV, so edges are blurred and a wide band can show false dips. The colour scale is stretched at its low end, so that faint states show.

## Result and limits

In r²SCAN+rVV10 the work function is 3.71 and 4.56 eV on the two sides of (1 0 −2), 4.21 and 4.62 eV on the two sides of (010) and 2.63 and 3.46 eV on the two sides of (001). The faces are clean and in vacuum. Water, adsorbates or another termination add dipoles, which would move these levels. Spin–orbit coupling is left out.

Further known sources of error: the slab's atoms that were held still.
